# Inelastic neutron scattering: KRb3Ca6Au2F18, polymorph S23

The nominal charges in KRb3Ca6Au2F18 are K +1, Rb +1, Ca +2, Au +1 and F -1.

The phonons here are calculated in the learned interatomic potential that was used for the structure search.

A neutron that creates a phonon loses that phonon's energy, so the scattering at each momentum transfer Q maps the spectrum. For one mode of angular frequency ω and eigenvector e, the strength is |Σ b·exp(−Q·U·Q/2)·(Q·e)/√m|²·(n + 1)·ħ/(2ω). Σ runs over the primitive cell's N atoms, b is the natural element's coherent scattering length in pymatgen's table, U the atom's mean square displacement, m its mass and n the mode's occupation. The dynamical matrix is taken at Q with the atoms' positions in its phases, so e already holds the phase factor through which the atoms interfere. S(Q, E) is the sum of the strengths in an energy bin, averaged over the directions of Q, and divided by N and by the bin's width. Modes under 0.1 THz are left out.

Polymorph S23's values are those of ordering S23 (Pm, 60 atoms) alone. It stands for 100% of the weight at 300 K, which is its own and that of any other orderings that weren't calculated and are assigned to it. It is periodic, so disorder among the sites isn't included.

## Polymorph S23

The phonons are the learned potential's, from a supercell of 2760 atoms. In each of 40 shells of Q, 0.25 1/Å thick, 100 vectors were drawn at random. The table gives S(Q, E) in thousandths of fm² per meV and atom, averaged over ranges of Q in 1/Å. Empty rows are skipped. Below the optical modes the scattering comes from few of the vectors, and is the least sure. Warming fills the low modes, but its thermal factor also weakens every one-phonon line, so the warm spectrum can lie under the cold one at high energies.

| Energy (meV) | 20 K, Q 0 to 2 | 20 K, Q 2 to 4 | 20 K, Q 4 to 6 | 20 K, Q 6 to 8 | 20 K, Q 8 to 10 | 300 K, Q 2 to 10 |
| --- | --- | --- | --- | --- | --- | --- |
| 0.0 to 1.8 | 0.4 | 4.5 | 15.0 | 20.0 | 47.8 | 125.4 |
| 1.8 to 3.6 | 2.6 | 31.3 | 74.0 | 138.7 | 200.2 | 353.0 |
| 3.6 to 5.4 | 4.9 | 45.3 | 115.2 | 202.4 | 281.7 | 387.8 |
| 5.4 to 7.2 | 3.1 | 46.0 | 109.0 | 194.6 | 284.2 | 326.9 |
| 7.2 to 9.0 | 1.9 | 32.9 | 76.0 | 136.2 | 202.0 | 194.6 |
| 9.0 to 10.9 | 2.4 | 34.1 | 83.4 | 145.9 | 220.6 | 184.9 |
| 10.9 to 12.7 | 2.1 | 30.2 | 72.6 | 131.5 | 192.6 | 150.0 |
| 12.7 to 14.5 | 2.3 | 30.7 | 70.2 | 126.1 | 191.4 | 133.0 |
| 14.5 to 16.3 | 2.8 | 33.6 | 75.3 | 133.8 | 199.2 | 125.7 |
| 16.3 to 18.1 | 3.0 | 30.8 | 74.1 | 126.7 | 185.2 | 115.6 |
| 18.1 to 19.9 | 2.3 | 23.2 | 52.0 | 94.0 | 140.3 | 81.0 |
| 19.9 to 21.7 | 2.8 | 24.7 | 60.1 | 103.4 | 154.1 | 80.0 |
| 21.7 to 23.5 | 2.7 | 23.2 | 56.3 | 97.0 | 144.3 | 72.9 |
| 23.5 to 25.3 | 2.0 | 17.9 | 43.9 | 74.9 | 114.0 | 57.1 |
| 25.3 to 27.1 | 2.6 | 23.0 | 55.7 | 97.0 | 140.4 | 67.7 |
| 27.1 to 29.0 | 2.6 | 21.0 | 53.7 | 93.2 | 133.3 | 61.7 |
| 29.0 to 30.8 | 2.8 | 22.0 | 54.1 | 95.8 | 132.9 | 64.5 |
| 30.8 to 32.6 | 2.6 | 19.5 | 48.8 | 85.6 | 125.0 | 56.6 |
| 32.6 to 34.4 | 2.1 | 15.4 | 39.0 | 69.0 | 98.0 | 44.0 |
| 34.4 to 36.2 | 2.6 | 16.5 | 43.1 | 73.3 | 105.6 | 46.6 |
| 36.2 to 38.0 | 2.6 | 13.6 | 38.5 | 66.0 | 90.3 | 41.0 |
| 38.0 to 39.8 | 2.8 | 12.6 | 34.8 | 61.8 | 87.2 | 38.8 |
| 39.8 to 41.6 | 2.5 | 10.0 | 28.9 | 51.1 | 70.7 | 31.2 |
| 41.6 to 43.4 | 3.0 | 11.4 | 31.5 | 56.5 | 75.9 | 34.1 |
| 43.4 to 45.2 | 2.4 | 8.5 | 24.9 | 42.8 | 58.9 | 26.0 |
| 45.2 to 47.1 | 1.7 | 5.9 | 16.4 | 29.8 | 40.9 | 17.7 |
| 47.1 to 48.9 | 1.5 | 5.8 | 15.1 | 27.0 | 37.7 | 16.0 |
| 48.9 to 50.7 | 1.0 | 4.5 | 10.8 | 20.4 | 28.3 | 11.8 |
| 50.7 to 52.5 | 0.8 | 3.0 | 7.7 | 14.1 | 20.0 | 8.3 |
| 52.5 to 54.3 | 0.4 | 1.7 | 5.4 | 9.4 | 12.8 | 5.3 |
| 54.3 to 56.1 | 0.2 | 0.7 | 2.5 | 4.3 | 6.4 | 2.5 |
| 56.1 to 57.9 | 0.1 | 0.6 | 1.9 | 3.1 | 4.3 | 1.4 |
| 57.9 to 59.7 | 0.3 | 1.7 | 4.2 | 8.3 | 12.4 | 3.5 |
| 59.7 to 61.5 | 0.3 | 2.0 | 5.4 | 9.5 | 13.3 | 3.6 |
| 61.5 to 63.3 | 0.2 | 1.3 | 3.3 | 6.5 | 9.0 | 2.2 |
| 63.3 to 65.2 | 0.4 | 2.3 | 6.2 | 10.9 | 15.5 | 4.3 |
| 65.2 to 67.0 | 0.4 | 2.2 | 5.6 | 9.2 | 15.3 | 3.7 |
| 67.0 to 68.8 | 0.1 | 0.8 | 1.9 | 2.9 | 4.9 | 1.2 |
| 68.8 to 70.6 | 0.0 | 0.3 | 0.7 | 1.0 | 1.6 | 0.4 |

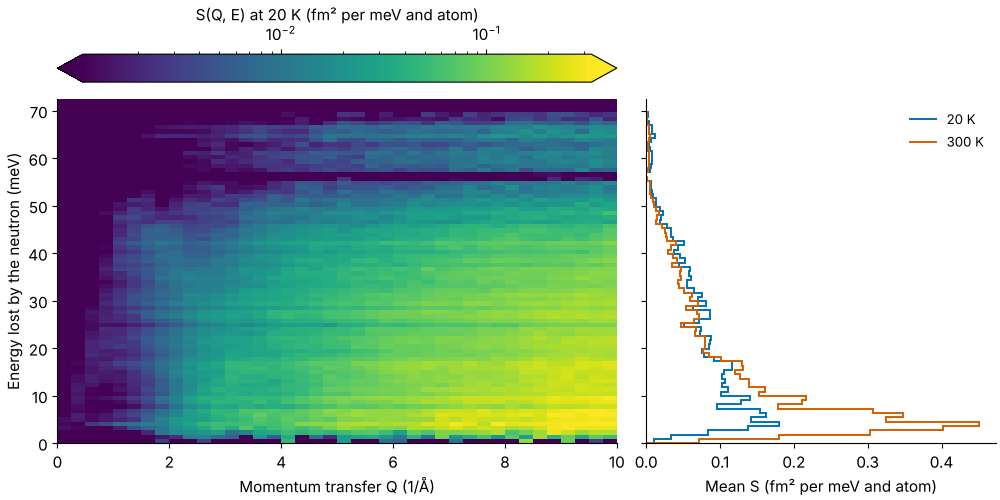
The coherent one-phonon scattering by a powder of S23 at 20 K (left, on a logarithmic scale), and its mean over Q from 2 to 10 1/Å at two temperatures (right). The speckle comes from sampling 100 vectors in each shell of Q.

These are the peaks of the mean spectrum at 20 K. A peak is a bin, 0.90 meV wide, that stands over three combined standard errors above the dip between it and any higher one. The search starts after the first bin that lies wholly above 0.1 THz, and at most the ten highest are listed.

| Energy (meV) | THz | S (fm² per meV and atom) | Standard error of S over ten batches of directions |
| --- | --- | --- | --- |
| 4.1 | 0.98 | 0.1805 | ±0.0037 |
| 5.9 | 1.42 | 0.1626 | ±0.0021 |
| 9.5 | 2.30 | 0.1402 | ±0.0012 |
| 11.3 | 2.73 | 0.1114 | ±0.0007 |
| 16.7 | 4.05 | 0.1162 | ±0.0013 |
| 22.2 | 5.36 | 0.0872 | ±0.0008 |
| 27.6 | 6.67 | 0.0866 | ±0.0009 |
| 29.4 | 7.11 | 0.0816 | ±0.0010 |
| 31.2 | 7.55 | 0.0751 | ±0.0010 |
| 34.8 | 8.42 | 0.0608 | ±0.0009 |

## Limits

As a test, six supercells were drawn from the harmonic phonons' own distribution of displacements, with zero-point motion. This is the rms force that the harmonic constants miss in them, as a share of the whole, at the first of 100, 300 and 600 K where it passes 40%. The test's supercell is smaller than the phonons', and has harmonic constants of its own. A large share need not shift an element's mean frequency much.

| T (K) | All atoms of S23 | F | K | Ca | Rb | Au |
| --- | --- | --- | --- | --- | --- | --- |
| 300 | 31% | 31% | 44% | 32% | 35% | 27% |
| 600 | 51% | 51% | 54% | 54% | 52% | 36% |

The bars cover the sampling alone. Incoherent scattering, absorption, scattering by several phonons and the modes' widths are left out, as is which Q and E an instrument can reach. For these phonons DFT's structure of S23 was relaxed afresh in the learned potential, which changed it by 1.0% in volume and up to 0.83 Å in an atom's place. The phonons are those of the result, which can differ from the search's structure too. In the learned potential S23 doesn't keep DFT's structure (Pm). Relaxed and then shaken, it falls by a further 0.6 meV per atom to a distorted one (P1), and its phonons are those of that structure. In S23 51% of the rms force at 600 K isn't harmonic, so its values at that temperature and above are rough. For K in S23 44% of the rms force isn't harmonic at 300 K, so that element's motion is rough from there. No separate long-range electric term is added to the phonons, so the splitting of longitudinal from transverse optical modes is missing at Γ and rough near it.
